# The melt: density, structure, diffusion, conductivity and viscosity: Lu3B8Sb5O24, polymorph S11

The nominal charges in Lu3B8Sb5O24 are Lu +3, B +3, Sb +3 and O -2.

Classical molecular dynamics of the melt in a learned interatomic potential, with diffusion from mean squared displacements and viscosity from the Green–Kubo relation. A melt has no memory of a polymorph, so this holds for the composition. The box holds 320 atoms for 82 ps, so the melt cannot part into two liquids or lose a gas as a real one might, and diffusion in so small a box is somewhat too slow. The nuclei are classical, and the potential has no explicit electrons.

A box of 320 atoms was melted at 2200 K and drawn out into a cube. Copies were run at 1.05, 1.2 and 1.35 times 1540 K, a working value that was set from the runs on polymorph S11 and is not a melting point. Each settled for 12 ps and was measured for 20 ps at zero pressure, and then ran for 50 ps at its mean volume with a weak thermostat. The time step was 2 fs.

A run is left out if it swelled to over 2.5 times the volume of the crystal at rest, as when something boils off, or if its volume drifted steadily by over 6% from the first three tenths of the measured stretch to the last three. So is any run hotter than one that swelled.

| T (K) | Volume over the crystal's | Drift (%) | Kept |
| --- | --- | --- | --- |
| 1620 | 1.28 ± 0.01 | 0.6 | yes |
| 1850 | 1.30 ± 0.01 | 0.0 | yes |
| 2080 | 1.37 ± 0.02 | -2.8 | yes |

## Density and heat capacity

The enthalpy is measured from the crystal at rest, whose volume is 11.93 Å³ per atom. Errors are from five blocks, and are doubled, since a melt's blocks are correlated. The density is 1.66054 × 40.104/V, where 40.104 is the mean atomic mass.

| T set (K) | T found (K) | Enthalpy (meV/atom) | V (Å³/atom) | Density (g/cm³) |
| --- | --- | --- | --- | --- |
| 1620 | 1619 | 531.6 ± 9.5 | 15.22 ± 0.15 | 4.377 ± 0.043 |
| 1850 | 1876 | 623.0 ± 7.3 | 15.49 ± 0.08 | 4.299 ± 0.023 |
| 2080 | 2077 | 694.4 ± 16.7 | 16.39 ± 0.23 | 4.063 ± 0.058 |

A melt that is still settling, or boiling, shows a drift. These are successive tenths of each measured stretch, as the enthalpy and V.

| Tenth | 1620 K | 1850 K | 2080 K |
| --- | --- | --- | --- |
| 1 | 560.8, 15.10 | 616.0, 15.77 | 699.9, 16.50 |
| 2 | 534.8, 15.25 | 622.0, 15.45 | 720.8, 16.33 |
| 3 | 535.7, 15.46 | 619.9, 15.39 | 708.1, 16.85 |
| 4 | 529.2, 15.29 | 627.0, 15.44 | 686.6, 16.60 |
| 5 | 520.5, 15.19 | 651.2, 15.59 | 664.9, 16.58 |
| 6 | 524.2, 14.86 | 622.9, 15.25 | 660.5, 16.40 |
| 7 | 526.1, 14.94 | 618.2, 15.39 | 699.7, 16.35 |
| 8 | 517.7, 15.25 | 618.8, 15.47 | 712.3, 16.26 |
| 9 | 531.6, 15.36 | 604.9, 15.40 | 708.3, 16.36 |
| 10 | 535.6, 15.45 | 629.5, 15.75 | 682.5, 15.68 |

A straight line's slope is Σ (T − T̄) y / Σ (T − T̄)², with the temperatures found, and its error is from the points' errors or their scatter, whichever is larger. With y = ln V the expansion is 16.64/105405 = 158 ± 60 × 10⁻⁶/K, and with y the enthalpy the heat capacity is 37458/105405 = 0.3554 meV/K per atom, or 4.12 ± 0.48 k.

## Structure

g(r) is the density of one element's atoms at a distance r from another's, over their mean density. It was gathered in steps of 0.05 Å, and is printed in steps of 0.1 Å from the first that isn't empty.

At 1620 K:

| r (Å) | B–B | B–O | B–Sb | B–Lu | O–O | O–Sb | O–Lu | Sb–Sb | Sb–Lu | Lu–Lu |
| --- | --- | --- | --- | --- | --- | --- | --- | --- | --- | --- |
| 1.15 | 0 | 0.07 | 0 | 0 | 0 | 0 | 0 | 0 | 0 | 0 |
| 1.25 | 0 | 3.96 | 0 | 0 | 0 | 0 | 0 | 0 | 0 | 0 |
| 1.35 | 0 | 14.94 | 0 | 0 | 0 | 0 | 0 | 0 | 0 | 0 |
| 1.45 | 0 | 9.64 | 0 | 0 | 0 | 0 | 0 | 0 | 0 | 0 |
| 1.55 | 0 | 2.48 | 0 | 0 | 0 | 0 | 0 | 0 | 0 | 0 |
| 1.65 | 0 | 0.49 | 0 | 0 | 0 | 0 | 0 | 0 | 0 | 0 |
| 1.75 | 0 | 0.11 | 0 | 0 | 0 | 0.24 | 0 | 0 | 0 | 0 |
| 1.85 | 0 | 0.04 | 0 | 0 | 0 | 2.45 | 0.10 | 0 | 0 | 0 |
| 1.95 | 0.02 | 0.03 | 0 | 0 | 0 | 5.01 | 1.06 | 0 | 0 | 0 |
| 2.05 | 0.06 | 0.02 | 0 | 0 | 0.03 | 3.97 | 3.25 | 0 | 0 | 0 |
| 2.15 | 0.26 | 0.03 | 0 | 0 | 0.30 | 2.11 | 5.08 | 0 | 0 | 0 |
| 2.25 | 0.79 | 0.05 | 0 | 0 | 1.33 | 1.02 | 4.77 | 0 | 0 | 0 |
| 2.35 | 1.89 | 0.08 | 0.03 | 0.04 | 2.51 | 0.59 | 3.70 | 0 | 0 | 0 |
| 2.45 | 3.02 | 0.12 | 0.12 | 0.18 | 2.41 | 0.46 | 2.37 | 0 | 0 | 0 |
| 2.55 | 2.79 | 0.18 | 0.31 | 0.64 | 1.57 | 0.38 | 1.49 | 0 | 0 | 0 |
| 2.65 | 2.00 | 0.30 | 0.56 | 1.24 | 1.20 | 0.41 | 0.97 | 0.01 | 0 | 0 |
| 2.75 | 0.94 | 0.42 | 0.95 | 1.88 | 1.15 | 0.44 | 0.68 | 0 | 0 | 0 |
| 2.85 | 0.48 | 0.59 | 1.41 | 2.27 | 1.24 | 0.50 | 0.53 | 0.02 | 0.02 | 0 |
| 2.95 | 0.29 | 0.72 | 1.81 | 2.45 | 1.23 | 0.53 | 0.43 | 0.08 | 0.08 | 0.01 |
| 3.05 | 0.29 | 0.82 | 2.02 | 2.82 | 1.19 | 0.56 | 0.42 | 0.19 | 0.18 | 0.13 |
| 3.15 | 0.39 | 0.90 | 1.92 | 3.48 | 1.07 | 0.65 | 0.39 | 0.48 | 0.55 | 0.46 |
| 3.25 | 0.46 | 0.97 | 1.53 | 3.38 | 1.01 | 0.67 | 0.44 | 0.73 | 0.85 | 1.06 |
| 3.35 | 0.61 | 1.09 | 1.16 | 3.11 | 0.91 | 0.70 | 0.50 | 1.34 | 1.28 | 1.66 |
| 3.45 | 0.62 | 1.23 | 0.98 | 2.36 | 0.84 | 0.77 | 0.58 | 1.64 | 1.68 | 2.07 |
| 3.55 | 0.72 | 1.40 | 0.86 | 1.75 | 0.79 | 0.82 | 0.68 | 1.92 | 1.91 | 2.56 |
| 3.65 | 0.72 | 1.50 | 0.82 | 1.10 | 0.76 | 0.89 | 0.78 | 2.04 | 1.95 | 2.72 |
| 3.75 | 0.84 | 1.43 | 0.84 | 0.80 | 0.76 | 0.94 | 0.89 | 2.02 | 1.76 | 2.46 |
| 3.85 | 0.90 | 1.30 | 0.88 | 0.60 | 0.77 | 0.97 | 0.99 | 1.81 | 1.75 | 2.33 |
| 3.95 | 0.99 | 1.21 | 0.84 | 0.54 | 0.80 | 1.06 | 1.11 | 1.43 | 1.64 | 2.14 |
| 4.05 | 1.02 | 1.16 | 0.87 | 0.53 | 0.85 | 1.15 | 1.30 | 1.31 | 1.39 | 1.76 |
| 4.15 | 1.10 | 1.09 | 0.90 | 0.54 | 0.91 | 1.22 | 1.33 | 1.24 | 1.24 | 1.35 |
| 4.25 | 1.10 | 1.04 | 0.95 | 0.55 | 1.00 | 1.22 | 1.36 | 1.14 | 0.98 | 1.12 |
| 4.35 | 1.08 | 1.00 | 0.90 | 0.59 | 1.04 | 1.19 | 1.37 | 1.11 | 0.88 | 0.95 |
| 4.45 | 1.19 | 0.94 | 0.98 | 0.67 | 1.07 | 1.15 | 1.33 | 0.99 | 0.91 | 0.79 |
| 4.55 | 1.16 | 0.89 | 0.97 | 0.69 | 1.11 | 1.08 | 1.25 | 0.96 | 0.78 | 0.58 |
| 4.65 | 1.19 | 0.88 | 0.97 | 0.73 | 1.12 | 1.05 | 1.11 | 0.94 | 0.79 | 0.57 |
| 4.75 | 1.19 | 0.90 | 0.99 | 0.80 | 1.11 | 1.03 | 1.01 | 0.92 | 0.76 | 0.44 |
| 4.85 | 1.15 | 0.91 | 1.01 | 0.90 | 1.09 | 1.02 | 0.99 | 0.97 | 0.77 | 0.49 |
| 4.95 | 1.16 | 0.91 | 1.01 | 0.99 | 1.09 | 0.98 | 0.97 | 0.91 | 0.69 | 0.51 |
| 5.05 | 1.07 | 0.94 | 1.02 | 1.14 | 1.09 | 0.96 | 0.92 | 0.87 | 0.73 | 0.46 |
| 5.15 | 1.07 | 0.97 | 1.07 | 1.07 | 1.05 | 0.93 | 0.92 | 0.93 | 0.73 | 0.50 |
| 5.25 | 0.96 | 0.99 | 1.06 | 1.18 | 1.03 | 0.94 | 0.89 | 0.87 | 0.79 | 0.55 |
| 5.35 | 0.93 | 1.04 | 1.04 | 1.20 | 1.03 | 0.94 | 0.90 | 0.90 | 0.88 | 0.59 |
| 5.45 | 0.94 | 1.04 | 1.06 | 1.18 | 1.00 | 0.94 | 0.88 | 0.92 | 0.89 | 0.69 |
| 5.55 | 0.93 | 1.05 | 1.06 | 1.18 | 0.98 | 0.95 | 0.89 | 0.94 | 0.90 | 0.74 |
| 5.65 | 0.89 | 1.05 | 1.04 | 1.11 | 0.97 | 0.96 | 0.87 | 0.96 | 0.97 | 0.92 |
| 5.75 | 0.86 | 1.04 | 1.02 | 1.10 | 0.96 | 1.00 | 0.91 | 0.95 | 1.03 | 0.87 |
| 5.85 | 0.91 | 1.05 | 0.99 | 1.07 | 0.96 | 1.01 | 0.92 | 0.97 | 1.08 | 0.98 |
| 5.95 | 0.96 | 1.04 | 0.99 | 1.07 | 0.96 | 1.02 | 0.96 | 0.93 | 1.09 | 0.96 |

At 1850 K:

| r (Å) | B–B | B–O | B–Sb | B–Lu | O–O | O–Sb | O–Lu | Sb–Sb | Sb–Lu | Lu–Lu |
| --- | --- | --- | --- | --- | --- | --- | --- | --- | --- | --- |
| 1.15 | 0 | 0.15 | 0 | 0 | 0 | 0 | 0 | 0 | 0 | 0 |
| 1.25 | 0 | 4.50 | 0 | 0 | 0 | 0 | 0 | 0 | 0 | 0 |
| 1.35 | 0 | 14.42 | 0 | 0 | 0 | 0 | 0 | 0 | 0 | 0 |
| 1.45 | 0 | 9.57 | 0 | 0 | 0 | 0 | 0 | 0 | 0 | 0 |
| 1.55 | 0 | 2.61 | 0 | 0 | 0 | 0 | 0 | 0 | 0 | 0 |
| 1.65 | 0 | 0.55 | 0 | 0 | 0 | 0 | 0 | 0 | 0 | 0 |
| 1.75 | 0 | 0.13 | 0 | 0 | 0 | 0.35 | 0 | 0 | 0 | 0 |
| 1.85 | 0.01 | 0.04 | 0 | 0 | 0 | 2.52 | 0.16 | 0 | 0 | 0 |
| 1.95 | 0.04 | 0.02 | 0 | 0 | 0 | 4.78 | 1.25 | 0 | 0 | 0 |
| 2.05 | 0.12 | 0.02 | 0 | 0 | 0.05 | 3.93 | 3.54 | 0 | 0 | 0 |
| 2.15 | 0.35 | 0.03 | 0 | 0 | 0.35 | 2.06 | 4.72 | 0 | 0 | 0 |
| 2.25 | 0.93 | 0.05 | 0.01 | 0 | 1.28 | 1.10 | 4.70 | 0 | 0 | 0 |
| 2.35 | 2.02 | 0.07 | 0.04 | 0.04 | 2.36 | 0.67 | 3.27 | 0 | 0 | 0 |
| 2.45 | 2.83 | 0.12 | 0.15 | 0.26 | 2.38 | 0.48 | 2.27 | 0 | 0 | 0 |
| 2.55 | 2.62 | 0.20 | 0.35 | 0.67 | 1.66 | 0.46 | 1.54 | 0 | 0 | 0 |
| 2.65 | 1.86 | 0.30 | 0.60 | 1.23 | 1.18 | 0.46 | 1.03 | 0 | 0 | 0 |
| 2.75 | 0.96 | 0.43 | 1.08 | 1.66 | 1.12 | 0.47 | 0.76 | 0.01 | 0 | 0 |
| 2.85 | 0.38 | 0.54 | 1.47 | 1.99 | 1.16 | 0.53 | 0.55 | 0.02 | 0.03 | 0 |
| 2.95 | 0.24 | 0.67 | 1.84 | 2.18 | 1.16 | 0.55 | 0.44 | 0.11 | 0.10 | 0.05 |
| 3.05 | 0.23 | 0.75 | 2.04 | 2.65 | 1.16 | 0.60 | 0.41 | 0.20 | 0.23 | 0.15 |
| 3.15 | 0.26 | 0.86 | 1.91 | 2.86 | 1.05 | 0.67 | 0.42 | 0.51 | 0.64 | 0.43 |
| 3.25 | 0.40 | 0.91 | 1.73 | 3.06 | 0.97 | 0.75 | 0.45 | 0.81 | 1.06 | 1.04 |
| 3.35 | 0.42 | 1.02 | 1.33 | 2.70 | 0.90 | 0.73 | 0.50 | 1.15 | 1.50 | 1.44 |
| 3.45 | 0.50 | 1.16 | 1.03 | 2.03 | 0.84 | 0.80 | 0.56 | 1.40 | 1.96 | 2.29 |
| 3.55 | 0.55 | 1.32 | 1.02 | 1.47 | 0.82 | 0.85 | 0.61 | 1.61 | 2.05 | 2.41 |
| 3.65 | 0.65 | 1.39 | 0.96 | 1.02 | 0.77 | 0.90 | 0.69 | 1.70 | 2.25 | 2.27 |
| 3.75 | 0.66 | 1.34 | 0.94 | 0.80 | 0.77 | 0.96 | 0.83 | 1.61 | 2.22 | 2.20 |
| 3.85 | 0.83 | 1.26 | 0.97 | 0.63 | 0.77 | 1.00 | 0.89 | 1.54 | 2.02 | 2.05 |
| 3.95 | 0.91 | 1.13 | 0.94 | 0.51 | 0.80 | 1.10 | 1.04 | 1.26 | 1.73 | 1.87 |
| 4.05 | 0.96 | 1.12 | 1.02 | 0.46 | 0.85 | 1.19 | 1.19 | 1.14 | 1.64 | 1.49 |
| 4.15 | 0.99 | 1.09 | 1.01 | 0.46 | 0.91 | 1.24 | 1.24 | 1.06 | 1.27 | 1.28 |
| 4.25 | 1.07 | 1.02 | 1.02 | 0.57 | 0.97 | 1.26 | 1.29 | 1.01 | 1.07 | 1.06 |
| 4.35 | 1.10 | 0.96 | 0.95 | 0.50 | 1.03 | 1.23 | 1.28 | 1.05 | 0.96 | 0.94 |
| 4.45 | 1.12 | 0.94 | 1.03 | 0.58 | 1.06 | 1.19 | 1.27 | 0.93 | 0.91 | 0.81 |
| 4.55 | 1.12 | 0.91 | 1.05 | 0.65 | 1.08 | 1.10 | 1.20 | 0.98 | 0.86 | 0.65 |
| 4.65 | 1.19 | 0.89 | 1.04 | 0.70 | 1.09 | 1.08 | 1.10 | 0.94 | 0.79 | 0.50 |
| 4.75 | 1.15 | 0.88 | 1.09 | 0.72 | 1.11 | 1.05 | 1.01 | 0.90 | 0.77 | 0.52 |
| 4.85 | 1.18 | 0.89 | 1.05 | 0.89 | 1.09 | 1.04 | 0.98 | 0.95 | 0.75 | 0.52 |
| 4.95 | 1.10 | 0.92 | 1.08 | 0.87 | 1.08 | 1.02 | 0.94 | 0.94 | 0.76 | 0.46 |
| 5.05 | 1.06 | 0.96 | 1.10 | 0.94 | 1.08 | 1.01 | 0.96 | 0.86 | 0.81 | 0.53 |
| 5.15 | 1.02 | 0.97 | 1.14 | 0.99 | 1.04 | 0.97 | 0.91 | 0.89 | 0.82 | 0.41 |
| 5.25 | 0.95 | 1.00 | 1.09 | 1.03 | 1.05 | 0.98 | 0.91 | 0.93 | 0.89 | 0.62 |
| 5.35 | 1.00 | 1.04 | 1.11 | 1.06 | 1.01 | 0.97 | 0.89 | 0.84 | 0.89 | 0.64 |
| 5.45 | 0.90 | 1.04 | 1.09 | 1.06 | 1.00 | 0.98 | 0.87 | 0.90 | 0.93 | 0.74 |
| 5.55 | 0.95 | 1.05 | 1.08 | 1.08 | 0.99 | 0.98 | 0.89 | 0.88 | 1.00 | 0.90 |
| 5.65 | 0.94 | 1.05 | 1.06 | 1.01 | 0.97 | 1.00 | 0.90 | 0.88 | 1.04 | 0.73 |
| 5.75 | 0.95 | 1.06 | 1.08 | 1.09 | 0.97 | 0.99 | 0.89 | 0.91 | 1.02 | 0.83 |
| 5.85 | 0.95 | 1.04 | 1.00 | 1.01 | 0.96 | 1.02 | 0.90 | 0.93 | 1.12 | 0.99 |
| 5.95 | 0.96 | 1.04 | 0.97 | 0.99 | 0.95 | 1.02 | 0.94 | 0.94 | 1.11 | 1.02 |

At 2080 K:

| r (Å) | B–B | B–O | B–Sb | B–Lu | O–O | O–Sb | O–Lu | Sb–Sb | Sb–Lu | Lu–Lu |
| --- | --- | --- | --- | --- | --- | --- | --- | --- | --- | --- |
| 1.15 | 0 | 0.27 | 0 | 0 | 0 | 0 | 0 | 0 | 0 | 0 |
| 1.25 | 0 | 5.30 | 0 | 0 | 0 | 0 | 0 | 0 | 0 | 0 |
| 1.35 | 0 | 14.41 | 0 | 0 | 0 | 0 | 0 | 0 | 0 | 0 |
| 1.45 | 0 | 9.60 | 0 | 0 | 0 | 0 | 0 | 0 | 0 | 0 |
| 1.55 | 0 | 2.99 | 0 | 0 | 0 | 0 | 0 | 0 | 0 | 0 |
| 1.65 | 0 | 0.71 | 0 | 0 | 0 | 0.01 | 0 | 0 | 0 | 0 |
| 1.75 | 0.01 | 0.19 | 0 | 0 | 0 | 0.49 | 0.01 | 0 | 0 | 0 |
| 1.85 | 0.02 | 0.07 | 0 | 0 | 0 | 2.79 | 0.22 | 0 | 0 | 0 |
| 1.95 | 0.06 | 0.05 | 0 | 0 | 0 | 4.71 | 1.57 | 0 | 0 | 0 |
| 2.05 | 0.16 | 0.04 | 0 | 0 | 0.06 | 3.85 | 3.71 | 0 | 0 | 0 |
| 2.15 | 0.39 | 0.04 | 0 | 0 | 0.41 | 2.29 | 4.87 | 0 | 0 | 0 |
| 2.25 | 1.02 | 0.06 | 0.01 | 0.01 | 1.33 | 1.23 | 4.53 | 0 | 0 | 0 |
| 2.35 | 1.89 | 0.09 | 0.05 | 0.05 | 2.35 | 0.70 | 3.29 | 0 | 0 | 0 |
| 2.45 | 2.73 | 0.15 | 0.16 | 0.31 | 2.39 | 0.53 | 2.20 | 0 | 0 | 0 |
| 2.55 | 2.81 | 0.21 | 0.36 | 0.84 | 1.75 | 0.47 | 1.53 | 0 | 0 | 0 |
| 2.65 | 2.05 | 0.31 | 0.64 | 1.32 | 1.27 | 0.42 | 1.07 | 0 | 0 | 0 |
| 2.75 | 1.23 | 0.46 | 0.96 | 1.75 | 1.17 | 0.46 | 0.76 | 0.03 | 0.02 | 0 |
| 2.85 | 0.57 | 0.56 | 1.45 | 2.20 | 1.13 | 0.52 | 0.61 | 0.06 | 0.06 | 0.01 |
| 2.95 | 0.36 | 0.68 | 1.77 | 2.43 | 1.16 | 0.55 | 0.48 | 0.14 | 0.13 | 0.08 |
| 3.05 | 0.31 | 0.78 | 2.04 | 2.62 | 1.11 | 0.59 | 0.49 | 0.34 | 0.31 | 0.22 |
| 3.15 | 0.32 | 0.89 | 2.02 | 3.05 | 1.08 | 0.63 | 0.47 | 0.54 | 0.64 | 0.73 |
| 3.25 | 0.45 | 0.98 | 1.62 | 3.03 | 1.00 | 0.67 | 0.48 | 1.00 | 1.06 | 0.99 |
| 3.35 | 0.51 | 1.10 | 1.23 | 2.70 | 0.92 | 0.73 | 0.55 | 1.33 | 1.42 | 1.70 |
| 3.45 | 0.57 | 1.24 | 0.97 | 2.19 | 0.89 | 0.78 | 0.56 | 1.57 | 1.78 | 1.96 |
| 3.55 | 0.64 | 1.36 | 0.95 | 1.61 | 0.81 | 0.84 | 0.67 | 1.67 | 1.84 | 2.19 |
| 3.65 | 0.66 | 1.37 | 0.86 | 1.13 | 0.80 | 0.88 | 0.76 | 1.77 | 1.96 | 2.28 |
| 3.75 | 0.78 | 1.31 | 0.89 | 0.87 | 0.80 | 0.93 | 0.86 | 1.72 | 1.95 | 2.04 |
| 3.85 | 0.87 | 1.25 | 0.87 | 0.76 | 0.81 | 1.00 | 1.00 | 1.49 | 1.83 | 2.02 |
| 3.95 | 0.90 | 1.18 | 0.91 | 0.60 | 0.81 | 1.07 | 1.08 | 1.42 | 1.71 | 2.07 |
| 4.05 | 0.95 | 1.13 | 0.85 | 0.60 | 0.86 | 1.14 | 1.20 | 1.19 | 1.52 | 1.83 |
| 4.15 | 1.05 | 1.07 | 0.96 | 0.59 | 0.92 | 1.20 | 1.29 | 1.02 | 1.23 | 1.40 |
| 4.25 | 1.06 | 1.02 | 0.91 | 0.58 | 0.99 | 1.22 | 1.33 | 0.98 | 1.06 | 1.19 |
| 4.35 | 1.07 | 0.98 | 0.93 | 0.60 | 1.02 | 1.16 | 1.36 | 1.00 | 0.95 | 1.19 |
| 4.45 | 1.14 | 0.94 | 0.92 | 0.61 | 1.05 | 1.12 | 1.31 | 1.09 | 0.92 | 1.13 |
| 4.55 | 1.20 | 0.93 | 0.96 | 0.67 | 1.08 | 1.08 | 1.20 | 0.97 | 0.84 | 0.96 |
| 4.65 | 1.17 | 0.90 | 0.94 | 0.77 | 1.08 | 1.07 | 1.14 | 0.92 | 0.78 | 0.75 |
| 4.75 | 1.18 | 0.93 | 0.95 | 0.81 | 1.08 | 1.03 | 1.04 | 0.95 | 0.77 | 0.69 |
| 4.85 | 1.21 | 0.91 | 0.97 | 0.86 | 1.09 | 0.98 | 1.01 | 0.91 | 0.75 | 0.69 |
| 4.95 | 1.13 | 0.93 | 1.02 | 0.92 | 1.07 | 1.01 | 1.00 | 0.96 | 0.82 | 0.59 |
| 5.05 | 1.07 | 0.95 | 1.05 | 0.91 | 1.07 | 0.98 | 0.93 | 0.92 | 0.76 | 0.66 |
| 5.15 | 1.06 | 0.97 | 1.05 | 1.02 | 1.05 | 0.97 | 0.90 | 0.91 | 0.82 | 0.73 |
| 5.25 | 1.07 | 1.00 | 1.06 | 1.04 | 1.02 | 0.97 | 0.90 | 0.90 | 0.80 | 0.76 |
| 5.35 | 1.00 | 1.01 | 1.05 | 1.08 | 1.01 | 0.96 | 0.88 | 0.98 | 0.84 | 0.74 |
| 5.45 | 0.96 | 1.02 | 1.08 | 1.07 | 1.01 | 0.95 | 0.90 | 0.92 | 0.92 | 0.79 |
| 5.55 | 0.94 | 1.05 | 1.07 | 1.04 | 0.98 | 0.97 | 0.89 | 0.99 | 0.93 | 0.87 |
| 5.65 | 0.91 | 1.06 | 1.04 | 1.08 | 0.98 | 0.98 | 0.91 | 0.96 | 0.95 | 0.92 |
| 5.75 | 0.94 | 1.04 | 1.03 | 1.05 | 0.99 | 0.98 | 0.90 | 0.98 | 1.00 | 1.05 |
| 5.85 | 0.98 | 1.05 | 0.99 | 1.00 | 0.98 | 0.98 | 0.92 | 1.05 | 1.01 | 1.21 |
| 5.95 | 0.94 | 1.04 | 1.00 | 1.00 | 0.97 | 0.97 | 0.94 | 0.95 | 1.05 | 1.04 |

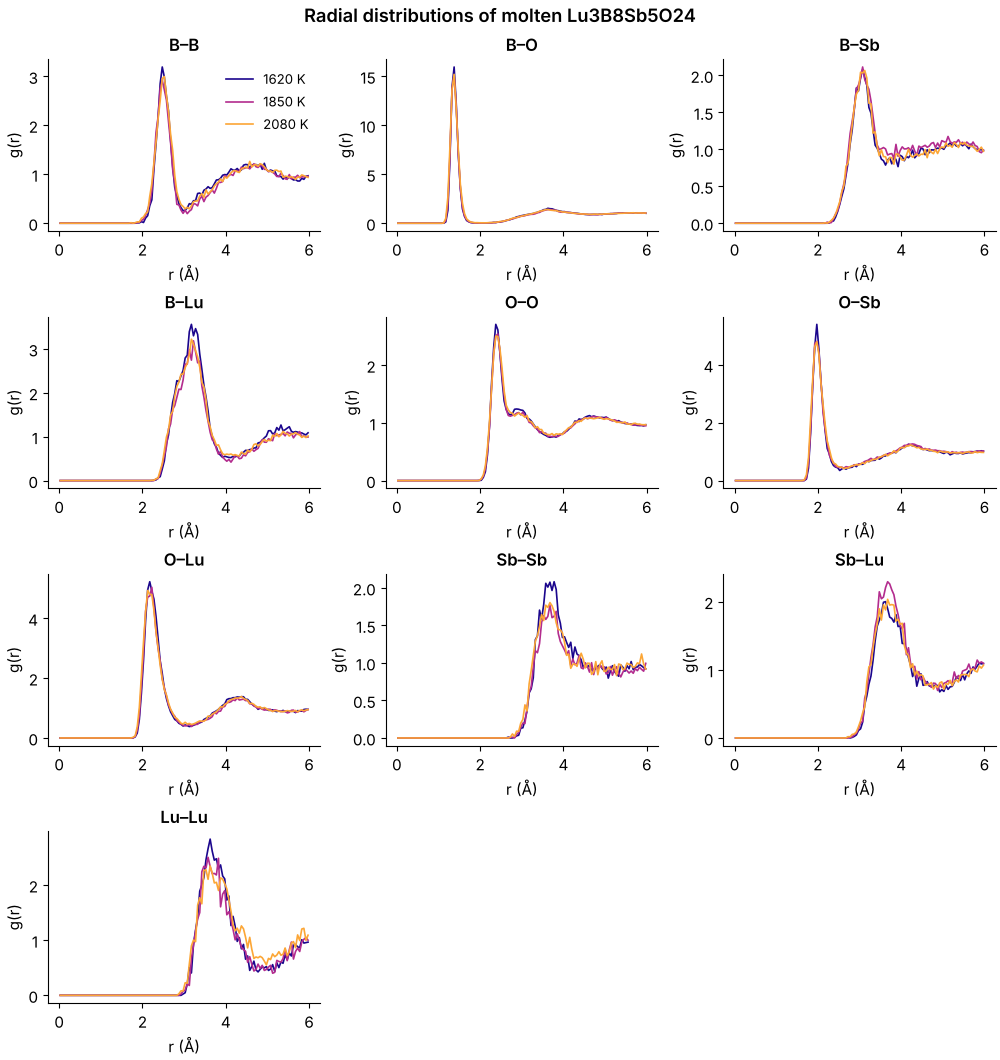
The radial distribution of each pair of elements in molten Lu3B8Sb5O24, at 1620, 1850 and 2080 K.

The number of neighbours is the integral of 4πr²ρ g(r) out to the minimum after the first peak, on the finer steps. A peak under 0.8 doesn't count, and a pair is left out unless g(r), smoothed, then falls to under 1 and under 0.6 of the peak within the range gathered.

| T (K) | Pair | Peak (Å) | Height | Minimum (Å) | Of the second round the first | Of the first round the second |
| --- | --- | --- | --- | --- | --- | --- |
| 1620 | B–B | 2.48 | 3.2 | 3.00 | 1.32 | 1.32 |
| 1850 | B–B | 2.48 | 2.9 | 3.10 | 1.30 | 1.30 |
| 2080 | B–B | 2.53 | 3.0 | 3.10 | 1.34 | 1.34 |
| 1620 | B–O | 1.38 | 15.9 | 2.10 | 3.06 | 1.02 |
| 1850 | B–O | 1.38 | 15.1 | 2.05 | 3.02 | 1.01 |
| 2080 | B–O | 1.38 | 15.2 | 2.10 | 3.01 | 1.00 |
| 1620 | B–Sb | 3.08 | 2.1 | 3.65 | 1.40 | 2.24 |
| 1850 | B–Sb | 3.08 | 2.1 | 3.75 | 1.62 | 2.59 |
| 2080 | B–Sb | 3.12 | 2.1 | 3.75 | 1.47 | 2.36 |
| 1620 | B–Lu | 3.18 | 3.6 | 4.15 | 1.90 | 5.05 |
| 1850 | B–Lu | 3.23 | 3.2 | 4.10 | 1.65 | 4.39 |
| 2080 | B–Lu | 3.18 | 3.2 | 4.25 | 1.76 | 4.68 |
| 1620 | O–O | 2.38 | 2.7 | 3.75 | 8.06 | 8.06 |
| 1850 | O–O | 2.43 | 2.5 | 3.75 | 7.80 | 7.80 |
| 2080 | O–O | 2.38 | 2.5 | 3.80 | 7.79 | 7.79 |
| 1620 | O–Sb | 1.98 | 5.4 | 2.60 | 0.70 | 3.38 |
| 1850 | O–Sb | 1.98 | 4.8 | 2.65 | 0.71 | 3.43 |
| 2080 | O–Sb | 1.98 | 4.8 | 2.65 | 0.70 | 3.38 |
| 1620 | O–Lu | 2.18 | 5.2 | 3.15 | 0.84 | 6.73 |
| 1850 | O–Lu | 2.23 | 5.0 | 3.10 | 0.81 | 6.46 |
| 2080 | O–Lu | 2.12 | 4.9 | 3.20 | 0.81 | 6.47 |
| 1620 | Sb–Sb | 3.78 | 2.1 | 5.30 | 4.74 | 4.74 |
| 1850 | Sb–Sb | 3.68 | 1.8 | 5.40 | 4.56 | 4.56 |
| 2080 | Sb–Sb | 3.68 | 1.8 | 4.75 | 3.00 | 3.00 |
| 1620 | Sb–Lu | 3.62 | 2.0 | 5.00 | 2.23 | 3.71 |
| 1850 | Sb–Lu | 3.68 | 2.3 | 4.90 | 2.31 | 3.85 |
| 2080 | Sb–Lu | 3.68 | 2.0 | 4.85 | 2.02 | 3.37 |
| 1620 | Lu–Lu | 3.62 | 2.8 | 4.85 | 2.34 | 2.34 |
| 1850 | Lu–Lu | 3.58 | 2.5 | 5.15 | 2.37 | 2.37 |
| 2080 | Lu–Lu | 3.62 | 2.3 | 5.00 | 2.39 | 2.39 |

## Diffusion

The mean squared displacement of B, in Å²:

| Time (ps) | 1620 K | 1850 K | 2080 K |
| --- | --- | --- | --- |
| 0.1 | 0.24 | 0.31 | 0.36 |
| 0.2 | 0.40 | 0.55 | 0.67 |
| 0.3 | 0.52 | 0.72 | 0.91 |
| 0.4 | 0.60 | 0.85 | 1.10 |
| 0.7 | 0.74 | 1.13 | 1.55 |
| 1.2 | 0.89 | 1.43 | 2.13 |
| 1.9 | 1.09 | 1.80 | 2.87 |
| 3.1 | 1.40 | 2.44 | 4.12 |
| 5.0 | 1.86 | 3.43 | 5.99 |
| 7.5 | 2.44 | 4.71 | 8.31 |
| 10.0 | 3.06 | 5.92 | 10.54 |
| 12.5 | 3.55 | 7.16 | 12.99 |
| 15.0 | 4.22 | 8.63 | 15.25 |
| 17.5 | 4.75 | 10.08 | 17.75 |
| 20.0 | 5.26 | 11.53 | 20.49 |

The mean squared displacement of O, in Å²:

| Time (ps) | 1620 K | 1850 K | 2080 K |
| --- | --- | --- | --- |
| 0.1 | 0.44 | 0.54 | 0.63 |
| 0.2 | 0.67 | 0.86 | 1.05 |
| 0.3 | 0.84 | 1.11 | 1.37 |
| 0.4 | 0.97 | 1.30 | 1.64 |
| 0.7 | 1.19 | 1.69 | 2.25 |
| 1.2 | 1.44 | 2.14 | 3.02 |
| 1.9 | 1.77 | 2.69 | 4.01 |
| 3.1 | 2.25 | 3.60 | 5.65 |
| 5.0 | 2.97 | 4.90 | 8.06 |
| 7.5 | 3.86 | 6.59 | 11.17 |
| 10.0 | 4.72 | 8.10 | 14.07 |
| 12.5 | 5.44 | 9.66 | 17.19 |
| 15.0 | 6.40 | 11.37 | 19.87 |
| 17.5 | 7.12 | 13.08 | 22.71 |
| 20.0 | 7.94 | 14.67 | 25.86 |

The mean squared displacement of Sb, in Å²:

| Time (ps) | 1620 K | 1850 K | 2080 K |
| --- | --- | --- | --- |
| 0.1 | 0.19 | 0.23 | 0.26 |
| 0.2 | 0.43 | 0.52 | 0.61 |
| 0.3 | 0.60 | 0.74 | 0.90 |
| 0.4 | 0.72 | 0.89 | 1.14 |
| 0.7 | 0.91 | 1.19 | 1.66 |
| 1.2 | 1.08 | 1.50 | 2.31 |
| 1.9 | 1.35 | 1.90 | 3.16 |
| 3.1 | 1.75 | 2.58 | 4.66 |
| 5.0 | 2.38 | 3.57 | 6.97 |
| 7.5 | 3.17 | 4.99 | 9.91 |
| 10.0 | 3.92 | 6.30 | 12.19 |
| 12.5 | 4.70 | 7.84 | 14.66 |
| 15.0 | 5.45 | 9.39 | 17.04 |
| 17.5 | 6.15 | 11.16 | 18.99 |
| 20.0 | 6.96 | 12.88 | 20.98 |

The mean squared displacement of Lu, in Å²:

| Time (ps) | 1620 K | 1850 K | 2080 K |
| --- | --- | --- | --- |
| 0.1 | 0.15 | 0.18 | 0.20 |
| 0.2 | 0.33 | 0.41 | 0.47 |
| 0.3 | 0.44 | 0.57 | 0.69 |
| 0.4 | 0.52 | 0.70 | 0.87 |
| 0.7 | 0.66 | 0.97 | 1.30 |
| 1.2 | 0.79 | 1.26 | 1.82 |
| 1.9 | 0.97 | 1.61 | 2.55 |
| 3.1 | 1.25 | 2.25 | 3.75 |
| 5.0 | 1.64 | 3.15 | 5.52 |
| 7.5 | 2.15 | 4.39 | 7.63 |
| 10.0 | 2.71 | 5.70 | 9.85 |
| 12.5 | 3.20 | 7.17 | 11.90 |
| 15.0 | 3.81 | 8.87 | 13.70 |
| 17.5 | 4.57 | 10.58 | 15.63 |
| 20.0 | 4.95 | 12.41 | 16.92 |

D is a sixth of the slope between a tenth and four tenths of the run, with an error from resampling the atoms. The table has it in 10⁻⁵ cm²/s, which is a tenth of an Å²/ps.

| Element | 1620 K | 1850 K | 2080 K |
| --- | --- | --- | --- |
| B | 0.38 ± 0.03 | 0.90 ± 0.09 | 1.60 ± 0.16 |
| O | 0.55 ± 0.03 | 1.08 ± 0.07 | 1.96 ± 0.11 |
| Sb | 0.51 ± 0.06 | 1.03 ± 0.11 | 1.55 ± 0.15 |
| Lu | 0.38 ± 0.05 | 1.03 ± 0.14 | 1.29 ± 0.15 |

## Ionic conductivity

If the ions moved independently with their nominal charges, σ would be Σ N q² D / (V kT), which is 16.02 S/cm when q is in e, D in Å²/ps, V in Å³ and kT in eV. At 1620 K that is 16.02 × (64 × 3² × 0.0380 + 192 × 2² × 0.0551 + 40 × 3² × 0.0505 + 24 × 3² × 0.0378)/(4869 × 0.1396) = 2.13 S/cm. Ions that are bound in a complex move together and carry less. So the second value uses the growth of the squared total dipole, Σ q r, between 1 and 3 ps, in the place of 6 t Σ N q² D. Its error is from five blocks.

| T (K) | Independent (S/cm) | Dipole's growth over 6 t V (e²/Å ps) | Together (S/cm) |
| --- | --- | --- | --- |
| 1620 | 2.13 ± 0.09 | 5.98e-3 ± 2.00e-3 | 0.69 ± 0.23 |
| 1850 | 3.94 ± 0.18 | 1.10e-2 ± 2.59e-3 | 1.10 ± 0.26 |
| 2080 | 5.56 ± 0.24 | 1.56e-2 ± 4.82e-3 | 1.40 ± 0.43 |

## Viscosity

The viscosity is V/kT times the integral of a shear stress's correlation with itself. Five independent shear stresses were followed, each in two halves of the run, and the error is the standard error of those ten. The table has the integral in mPa s against its upper limit.

| Limit (ps) | 1620 K | 1850 K | 2080 K |
| --- | --- | --- | --- |
| 0.2 | 2.96 ± 0.22 | 2.31 ± 0.17 | 2.11 ± 0.12 |
| 0.4 | 4.53 ± 0.41 | 3.22 ± 0.26 | 2.84 ± 0.20 |
| 0.6 | 5.70 ± 0.54 | 3.87 ± 0.37 | 3.55 ± 0.28 |
| 0.8 | 6.77 ± 0.71 | 4.40 ± 0.48 | 4.22 ± 0.36 |
| 1.0 | 7.69 ± 0.90 | 5.08 ± 0.56 | 4.62 ± 0.46 |
| 1.2 | 8.55 ± 1.12 | 5.62 ± 0.66 | 5.07 ± 0.55 |
| 1.4 | 9.46 ± 1.29 | 6.10 ± 0.75 | 5.34 ± 0.63 |
| 1.6 | 10.17 ± 1.50 | 6.58 ± 0.82 | 5.71 ± 0.70 |
| 1.8 | 10.93 ± 1.70 | 7.10 ± 0.97 | 5.92 ± 0.75 |
| 2.0 | 11.51 ± 1.84 | 7.53 ± 1.05 | 6.03 ± 0.82 |
| 2.2 | 12.11 ± 2.02 | 7.85 ± 1.13 | 6.12 ± 0.88 |
| 2.4 | 12.64 ± 2.22 | 8.10 ± 1.22 | 6.12 ± 0.92 |
| 2.6 | 13.18 ± 2.36 | 8.27 ± 1.29 | 6.20 ± 0.98 |
| 2.8 | 13.70 ± 2.48 | 8.65 ± 1.36 | 6.22 ± 1.03 |
| 3.0 | 14.29 ± 2.67 | 8.94 ± 1.42 | 6.21 ± 1.06 |
| 3.2 | 14.97 ± 2.84 | 9.29 ± 1.52 | 6.21 ± 1.12 |
| 3.4 | 15.42 ± 3.02 | 9.52 ± 1.55 | 6.25 ± 1.19 |
| 3.6 | 15.83 ± 3.18 | 9.69 ± 1.64 | 6.10 ± 1.22 |
| 3.8 | 16.25 ± 3.35 | 9.91 ± 1.76 | 6.11 ± 1.24 |
| 4.0 | 16.52 ± 3.49 | 10.11 ± 1.84 | 6.12 ± 1.26 |

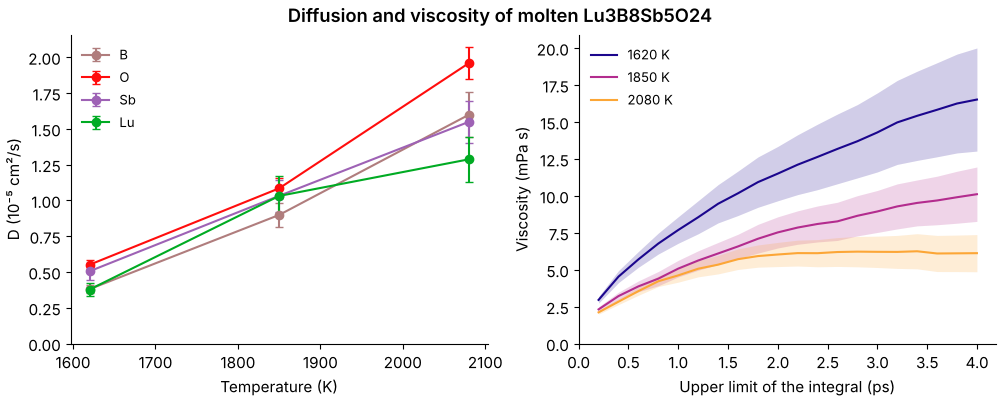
Each element's diffusion coefficient in molten Lu3B8Sb5O24 against temperature (left), and the Green–Kubo integral of its shear stress with its standard error (right). Its noise grows with the limit, so a viscosity is read from the first stretch that rises by under 15%, if there is one, and leaves out any later drift.

Noise grows with the limit, so the value taken is the mean over the first stretch, from 0.6, 1, 1.4 or 2 ps to twice that, in which the integral rises by under 15%. Half that stretch's change is added to its error in quadrature. Failing such a stretch the last is used, and gives only a lower limit if the rise is larger than the error. At 1620 K it is over 14.22 ± 3.67 mPa s, from 2 to 4 ps. At 1850 K it is over 8.90 ± 1.93 mPa s, from 2 to 4 ps. At 2080 K it is 6.15 ± 1.06 mPa s, from 2 to 4 ps.
